# Photoelasticity: Sn4B6Pb5O18, polymorph F2

The nominal charges in Sn4B6Pb5O18 are Sn +2, B +3, Pb +2 and O -2.

## Ordering F2-6 (P1)

It stands for 44% of the polymorph at 300 K. Its modes are its own, so what follows isn't averaged with other orderings.

The modes are from r²SCAN+rVV10, and the response to a field from r²SCAN, in our DFT code.

A strain changes the refractive indices. The photoelastic tensor p is the slope of the inverse of ε∞ against the strain.

The relaxed cell was strained in each of the six ways, in both senses, with the atoms held at their fractional places. The stress in GPa, positive in tension, and the forces in eV/Å are from r²SCAN+rVV10 on a mesh of 6×4×2 k-points. ε∞ is from r²SCAN on a mesh of 4×3×2. Shears are engineering strains, and tensors are listed as xx, yy, zz, yz, xz and xy. Our DFT code returned:

```
strain xx +1%
stress 2.6434 0.4795 0.9165 -0.0945 0.0009 0.0476
ε∞ 4.438138 3.816903 4.464320 0.136027 -0.025627 0.011639
B1 0.16767 -0.00755 0.12385
B2 -0.15414 -0.03154 -0.06437
B3 0.16465 0.02826 0.07237
B4 -0.17223 -0.01469 -0.02969
B5 0.15012 0.02117 0.11957
B6 -0.14932 -0.00423 -0.10562
O1 0.05790 -0.01532 0.06892
O2 -0.10129 -0.03126 -0.07071
O3 0.08778 -0.07298 -0.08892
O4 -0.42468 -0.05703 -0.00098
O5 0.40901 -0.01050 0.03121
O6 -0.15246 0.06397 0.09845
O7 0.10877 0.03908 0.07102
O8 -0.12100 -0.03016 -0.08128
O9 -0.42575 -0.03805 -0.02847
O10 0.12614 -0.05700 -0.10437
O11 0.42513 0.09627 0.00302
O12 -0.08747 0.00968 0.10734
O13 0.06927 0.00384 0.06786
O14 -0.04370 0.00756 -0.07118
O15 -0.39503 0.07780 -0.03739
O16 0.15495 -0.10442 -0.08719
O17 0.44125 0.06183 -0.01399
O18 -0.07631 0.03526 0.09427
Sn1 -0.01991 -0.11524 0.06375
Sn2 0.04270 0.11423 -0.06096
Sn3 0.05416 0.11038 -0.06954
Sn4 -0.01135 0.10607 -0.07421
Pb1 -0.03836 0.01455 0.00650
Pb2 -0.06923 -0.10779 0.04778
Pb3 0.01319 0.00953 -0.00777
Pb4 -0.04505 -0.10947 0.04443
Pb5 0.01459 0.00774 -0.02369

strain xx -1%
stress -2.8201 -0.5191 -0.9805 0.1081 -0.0007 -0.0557
ε∞ 4.459576 3.840447 4.508499 0.127310 -0.022108 -0.000521
B1 -0.19589 0.01264 -0.13411
B2 0.18655 0.03705 0.06876
B3 -0.19946 -0.03214 -0.07861
B4 0.20782 0.01642 0.02692
B5 -0.18074 -0.02342 -0.13234
B6 0.17818 0.00222 0.12112
O1 -0.05724 0.01485 -0.06895
O2 0.10056 0.03367 0.07116
O3 -0.08172 0.08071 0.09107
O4 0.46372 0.06215 0.00029
O5 -0.44573 0.01377 -0.03619
O6 0.15291 -0.07172 -0.10420
O7 -0.10953 -0.04051 -0.07133
O8 0.12198 0.03409 0.08676
O9 0.46300 0.04236 0.03043
O10 -0.12222 0.06596 0.10916
O11 -0.46363 -0.10534 -0.00506
O12 0.08259 -0.01325 -0.10895
O13 -0.06784 -0.00571 -0.06694
O14 0.04059 -0.00352 0.07073
O15 0.42814 -0.08680 0.03955
O16 -0.15639 0.11268 0.08979
O17 -0.48256 -0.06703 0.01482
O18 0.07168 -0.04092 -0.09480
Sn1 0.02487 0.12404 -0.06832
Sn2 -0.05041 -0.12385 0.06641
Sn3 -0.06157 -0.12135 0.07570
Sn4 0.01103 -0.11242 0.08057
Pb1 0.04134 -0.01873 -0.00569
Pb2 0.07754 0.11557 -0.05264
Pb3 -0.01399 -0.00942 0.00939
Pb4 0.05084 0.11622 -0.04796
Pb5 -0.01440 -0.00826 0.02343

strain yy +1%
stress 0.4822 0.9292 0.5785 0.1130 -0.0213 -0.0007
ε∞ 4.418808 3.829203 4.448212 0.125524 -0.025276 0.005829
B1 -0.02291 0.00744 0.00686
B2 0.00271 0.00250 0.01390
B3 -0.02715 -0.01449 -0.01860
B4 0.02341 0.00693 0.01155
B5 -0.01271 -0.00394 -0.00914
B6 0.01641 -0.00257 -0.00053
O1 0.00322 -0.06231 -0.05856
O2 0.00067 0.06718 0.06590
O3 -0.03990 -0.02971 0.02304
O4 0.04366 -0.01667 0.01847
O5 -0.06309 0.03054 -0.01828
O6 0.03543 0.03306 -0.04093
O7 0.01131 -0.05335 -0.03113
O8 0.00124 0.04882 0.05034
O9 0.06159 -0.03698 0.02658
O10 -0.04372 -0.02391 0.04588
O11 -0.03880 0.02741 -0.01574
O12 0.03027 -0.00682 -0.04926
O13 -0.00211 -0.08078 -0.07048
O14 0.01000 0.05311 0.05837
O15 0.03782 -0.01798 0.01812
O16 -0.01333 -0.04700 0.02549
O17 -0.05072 0.01148 -0.01071
O18 0.03880 0.00089 -0.04839
Sn1 0.00705 -0.23192 -0.00044
Sn2 0.00382 0.20792 0.00542
Sn3 0.00516 0.22466 0.00342
Sn4 -0.00859 0.21958 0.00382
Pb1 -0.01392 0.02495 0.02005
Pb2 -0.00325 -0.19371 0.00402
Pb3 0.00626 0.01830 -0.00928
Pb4 -0.00589 -0.19112 0.00584
Pb5 0.00724 0.02849 -0.02560

strain yy -1%
stress -0.5159 -0.9674 -0.6235 -0.1300 0.0256 0.0007
ε∞ 4.478276 3.828070 4.524783 0.137718 -0.022362 0.005295
B1 0.02295 -0.00709 -0.00402
B2 -0.00275 -0.00290 -0.01297
B3 0.02673 0.01327 0.01872
B4 -0.02304 -0.00716 -0.01511
B5 0.01396 0.00361 0.00770
B6 -0.01807 0.00203 0.00349
O1 -0.00498 0.06672 0.06429
O2 -0.00107 -0.07165 -0.07295
O3 0.04293 0.02833 -0.02704
O4 -0.04631 0.01701 -0.02075
O5 0.06576 -0.02952 0.01728
O6 -0.03802 -0.03416 0.04318
O7 -0.01183 0.05749 0.03789
O8 -0.00068 -0.05144 -0.05272
O9 -0.06531 0.03869 -0.02881
O10 0.04662 0.02467 -0.04762
O11 0.04065 -0.02844 0.01578
O12 -0.02967 0.01100 0.05264
O13 0.00128 0.08643 0.07832
O14 -0.00903 -0.05623 -0.06377
O15 -0.03991 0.01730 -0.01951
O16 0.01657 0.04737 -0.03086
O17 0.05249 -0.01161 0.01135
O18 -0.03969 0.00111 0.05378
Sn1 -0.00644 0.23895 0.00356
Sn2 -0.00366 -0.21330 -0.00810
Sn3 -0.00515 -0.23163 -0.00573
Sn4 0.00964 -0.22620 -0.00635
Pb1 0.01406 -0.02686 -0.02045
Pb2 0.00173 0.19865 -0.00227
Pb3 -0.00653 -0.01885 0.01040
Pb4 0.00377 0.19535 -0.00306
Pb5 -0.00699 -0.03092 0.02369

strain zz +1%
stress 0.9194 0.5771 2.5219 0.3044 0.0244 -0.0508
ε∞ 4.425297 3.812517 4.479891 0.126019 -0.019280 -0.000726
B1 -0.12258 0.00826 -0.13198
B2 0.15351 0.02332 0.02301
B3 -0.15437 -0.02680 -0.05414
B4 0.15805 0.01760 0.01638
B5 -0.13954 -0.00817 -0.09338
B6 0.13430 -0.01306 0.12790
O1 0.10593 -0.00372 0.36117
O2 -0.12059 -0.01266 -0.30444
O3 0.10595 -0.09971 -0.25584
O4 -0.00280 -0.03061 0.02776
O5 0.02087 0.01410 0.00077
O6 -0.12052 0.04094 0.23290
O7 0.11646 0.06860 0.26151
O8 -0.12373 -0.05037 -0.29832
O9 -0.02686 -0.02443 -0.00202
O10 0.13011 -0.03588 -0.26404
O11 0.03469 0.02419 0.00393
O12 -0.13186 0.01642 0.33860
O13 0.10726 0.00325 0.36247
O14 -0.09913 0.00992 -0.42261
O15 -0.00784 -0.00518 0.00944
O16 0.09476 -0.07565 -0.20344
O17 0.01880 0.02304 -0.01961
O18 -0.10965 0.06315 0.31758
Sn1 0.03750 -0.13052 0.01995
Sn2 -0.05673 0.12568 -0.01504
Sn3 -0.04222 0.12937 -0.00081
Sn4 -0.04479 0.11864 -0.04265
Pb1 -0.00692 0.00520 0.03331
Pb2 0.02838 -0.10323 0.00878
Pb3 0.01073 0.01578 -0.02411
Pb4 0.03851 -0.10973 0.04435
Pb5 0.01432 0.02226 -0.05739

strain zz -1%
stress -0.9777 -0.6251 -2.6827 -0.3307 -0.0276 0.0559
ε∞ 4.472350 3.844885 4.493052 0.137481 -0.028683 0.012097
B1 0.13940 -0.00797 0.15948
B2 -0.17630 -0.02861 -0.02696
B3 0.17303 0.02972 0.06004
B4 -0.17957 -0.02058 -0.01858
B5 0.16074 0.01061 0.11108
B6 -0.15509 0.01295 -0.14789
O1 -0.11791 0.00556 -0.39085
O2 0.13169 0.01252 0.32637
O3 -0.11382 0.10594 0.27084
O4 -0.00599 0.03206 -0.03215
O5 -0.01449 -0.01374 0.00182
O6 0.12913 -0.04391 -0.24744
O7 -0.12674 -0.07229 -0.27655
O8 0.13490 0.05529 0.32140
O9 0.01966 0.02636 -0.00295
O10 -0.13856 0.03998 0.28062
O11 -0.02950 -0.02369 -0.00396
O12 0.14441 -0.01660 -0.36183
O13 -0.11816 -0.00301 -0.39156
O14 0.10978 -0.00966 0.45687
O15 0.00120 0.00569 -0.01624
O16 -0.10044 0.07908 0.21281
O17 -0.01166 -0.02343 0.02000
O18 0.12071 -0.06812 -0.33951
Sn1 -0.04091 0.13990 -0.01972
Sn2 0.06213 -0.13518 0.01512
Sn3 0.04638 -0.14061 0.00037
Sn4 0.05097 -0.12562 0.04496
Pb1 0.00753 -0.00743 -0.03404
Pb2 -0.03147 0.10981 -0.01034
Pb3 -0.01205 -0.01638 0.02633
Pb4 -0.04339 0.11585 -0.04642
Pb5 -0.01560 -0.02452 0.05887

strain yz +2%
stress -0.2247 0.2049 0.5882 1.0888 -0.1060 -0.0478
ε∞ 4.475653 3.824291 4.471706 0.135580 -0.032410 0.004141
B1 -0.12881 0.02282 -0.04042
B2 0.10514 0.02039 0.09493
B3 -0.18278 -0.03794 -0.08894
B4 0.17136 0.02352 0.04601
B5 -0.07980 -0.00475 -0.08006
B6 0.08969 -0.01195 0.02688
O1 0.02054 -0.09002 0.00572
O2 -0.11725 0.08975 -0.04743
O3 0.13011 -0.00291 -0.18447
O4 -0.09729 0.04366 -0.05705
O5 0.05448 -0.04529 0.02762
O6 -0.11669 -0.05152 0.08839
O7 0.13129 -0.01926 0.17246
O8 -0.12575 0.05163 -0.12789
O9 -0.07621 0.05670 -0.05645
O10 0.10399 0.05808 -0.07337
O11 0.04596 -0.02271 0.05213
O12 -0.03287 -0.05928 0.02652
O13 0.07586 -0.10034 0.02771
O14 -0.03514 0.08329 -0.01001
O15 -0.02568 0.03056 0.00145
O16 0.16272 0.01643 -0.15036
O17 0.06836 -0.02353 0.03311
O18 -0.07441 -0.04170 0.11310
Sn1 0.00459 0.00895 -0.24562
Sn2 -0.00652 0.00562 0.24332
Sn3 -0.00238 -0.01340 0.24329
Sn4 -0.02421 0.00993 0.22724
Pb1 0.00124 0.02627 0.01793
Pb2 -0.00383 0.00868 -0.18098
Pb3 -0.00934 -0.01297 0.02692
Pb4 -0.01700 0.00173 -0.18119
Pb5 -0.00934 -0.02044 0.04950

strain yz -2%
stress 0.1803 -0.2823 -0.6815 -1.1105 0.1096 0.0548
ε∞ 4.422022 3.833003 4.501393 0.127877 -0.015920 0.007304
B1 0.13020 -0.02477 0.03876
B2 -0.10277 -0.01928 -0.09819
B3 0.18827 0.03883 0.09416
B4 -0.17231 -0.02541 -0.05347
B5 0.07850 0.00328 0.07852
B6 -0.08891 0.01188 -0.02124
O1 -0.02679 0.10783 0.01375
O2 0.12286 -0.10876 0.02986
O3 -0.12990 -0.00319 0.18150
O4 0.08630 -0.04300 0.05361
O5 -0.04372 0.04346 -0.02459
O6 0.11454 0.05364 -0.08196
O7 -0.14022 0.03779 -0.16348
O8 0.13140 -0.06591 0.12153
O9 0.06408 -0.05247 0.04957
O10 -0.09987 -0.05958 0.06769
O11 -0.03663 0.02127 -0.05082
O12 0.03179 0.06524 -0.01628
O13 -0.08105 0.11955 -0.00734
O14 0.03801 -0.09449 -0.00617
O15 0.01858 -0.02999 -0.00684
O16 -0.16250 -0.01893 0.14475
O17 -0.05827 0.02354 -0.03286
O18 0.07390 0.05041 -0.10183
Sn1 -0.01333 0.01579 0.25032
Sn2 0.01733 -0.02660 -0.24890
Sn3 0.01165 -0.01232 -0.24895
Sn4 0.03173 -0.03095 -0.23191
Pb1 -0.00039 -0.03226 -0.02176
Pb2 -0.00460 0.01130 0.18068
Pb3 0.00722 0.01141 -0.02376
Pb4 0.00675 0.01501 0.18038
Pb5 0.00814 0.01764 -0.04474

strain xz +2%
stress -0.0623 -0.0691 -0.0056 -0.1036 1.9582 -0.1656
ε∞ 4.449094 3.824504 4.493178 0.118661 -0.021406 0.017279
B1 0.30054 -0.09549 -0.25951
B2 -0.12869 0.03471 0.40324
B3 0.16409 -0.11304 -0.37179
B4 -0.05600 0.08573 0.39870
B5 0.28385 -0.03260 -0.34918
B6 -0.26349 0.03873 0.30773
O1 0.15222 0.01289 0.23004
O2 -0.18234 -0.09726 -0.29735
O3 -0.22918 0.12047 0.27407
O4 -0.00391 -0.09691 -0.04473
O5 0.08086 0.05173 0.08357
O6 0.24876 -0.10272 -0.29292
O7 0.18217 0.11840 0.27713
O8 -0.21796 -0.09927 -0.29334
O9 -0.06157 -0.07339 -0.08150
O10 -0.26579 0.08062 0.30902
O11 0.01987 0.05211 0.09901
O12 0.26212 -0.01377 -0.32339
O13 0.16880 0.05166 0.25155
O14 -0.18309 0.00535 -0.20706
O15 -0.09518 -0.03724 -0.07247
O16 -0.22562 0.16528 0.25123
O17 -0.01724 0.06490 0.07269
O18 0.24014 -0.06569 -0.30000
Sn1 0.12257 0.01665 0.07491
Sn2 -0.12432 -0.03599 -0.10943
Sn3 -0.14689 -0.01342 -0.07368
Sn4 -0.14522 -0.03053 -0.10472
Pb1 0.00649 -0.01189 -0.00625
Pb2 0.08882 0.01658 0.04570
Pb3 -0.02206 -0.00300 0.01531
Pb4 0.08325 0.00716 0.07461
Pb5 -0.03597 -0.00079 0.01879

strain xz -2%
stress -0.0652 0.0244 -0.1092 0.1120 -1.9575 0.1716
ε∞ 4.449053 3.833748 4.481020 0.144252 -0.026490 -0.006142
B1 -0.28433 0.08868 0.24855
B2 0.10629 -0.03988 -0.39535
B3 -0.14012 0.11180 0.36602
B4 0.03308 -0.08980 -0.40194
B5 -0.26025 0.03052 0.33100
B6 0.24182 -0.03513 -0.28765
O1 -0.16548 -0.00816 -0.23978
O2 0.19763 0.10078 0.31130
O3 0.21344 -0.11271 -0.25532
O4 0.00135 0.10399 0.03701
O5 -0.08450 -0.05600 -0.08353
O6 -0.23065 0.09397 0.27151
O7 -0.19701 -0.12494 -0.28961
O8 0.23454 0.10732 0.31476
O9 0.06460 0.08187 0.07854
O10 0.24806 -0.07226 -0.28456
O11 -0.02529 -0.05606 -0.09992
O12 -0.24412 0.01540 0.29962
O13 -0.18174 -0.05119 -0.26152
O14 0.19475 -0.00645 0.21884
O15 0.09488 0.04028 0.06400
O16 0.21219 -0.15300 -0.23796
O17 0.01434 -0.06836 -0.06953
O18 -0.22356 0.06301 0.28044
Sn1 -0.12617 -0.00137 -0.08438
Sn2 0.13020 0.02258 0.11696
Sn3 0.14980 -0.00167 0.08309
Sn4 0.15458 0.01607 0.12117
Pb1 -0.00591 0.01078 0.00613
Pb2 -0.09028 -0.00908 -0.05001
Pb3 0.02044 0.00135 -0.01212
Pb4 -0.08800 0.00001 -0.07938
Pb5 0.03544 -0.00237 -0.01639

strain xy +2%
stress 0.0679 -0.0291 -0.1288 -0.0436 -0.1666 0.8868
ε∞ 4.457188 3.826134 4.478463 0.125361 -0.000886 0.019884
B1 -0.07333 0.00988 -0.03121
B2 -0.04721 -0.02206 -0.05091
B3 0.00524 -0.01933 -0.05382
B4 -0.00621 0.00498 0.02096
B5 -0.00213 0.00872 0.05024
B6 0.03546 -0.00721 -0.03222
O1 -0.00389 0.01152 -0.00084
O2 -0.07099 -0.01884 -0.08316
O3 -0.14708 -0.06013 0.09728
O4 -0.09758 0.03367 -0.12465
O5 -0.02574 -0.07377 0.07415
O6 0.13734 0.06409 -0.08002
O7 0.09628 0.03797 0.11239
O8 -0.09907 -0.01064 -0.10417
O9 -0.08945 0.07440 -0.11044
O10 -0.10709 -0.07752 0.05352
O11 0.18395 -0.03327 0.09219
O12 0.01444 0.03952 0.01661
O13 0.03260 0.01581 0.04221
O14 -0.03136 0.01716 0.00612
O15 0.17264 0.01247 -0.04560
O16 -0.21733 -0.02604 0.14241
O17 0.09635 -0.04740 0.10163
O18 0.07709 0.04726 -0.04505
Sn1 -0.21200 0.02189 0.02483
Sn2 0.22415 -0.00363 -0.02676
Sn3 0.22758 -0.00659 -0.00673
Sn4 0.19528 -0.01548 -0.04936
Pb1 0.03142 -0.00790 0.00420
Pb2 -0.16677 0.01875 0.00067
Pb3 0.01563 0.00564 -0.00253
Pb4 -0.16705 0.00601 0.00356
Pb5 0.01882 0.00006 0.00448

strain xy -2%
stress -0.1383 -0.0265 0.0845 0.0588 0.1710 -0.8946
ε∞ 4.440673 3.831175 4.494294 0.138094 -0.046885 -0.008926
B1 0.07356 -0.01146 0.03103
B2 0.04831 0.02051 0.05063
B3 -0.00171 0.01933 0.05447
B4 0.00430 -0.00625 -0.02462
B5 0.00637 -0.00810 -0.05104
B6 -0.03993 0.00692 0.03606
O1 0.00972 -0.01168 0.00683
O2 0.06401 0.01880 0.07705
O3 0.16429 0.06681 -0.10322
O4 0.08942 -0.03237 0.12110
O5 0.03538 0.06941 -0.07057
O6 -0.15261 -0.07242 0.08841
O7 -0.09322 -0.03665 -0.10886
O8 0.09297 0.01159 0.10226
O9 0.07844 -0.07034 0.10397
O10 0.12640 0.08754 -0.06222
O11 -0.18212 0.03462 -0.09176
O12 -0.02694 -0.04326 -0.00976
O13 -0.02573 -0.01554 -0.03445
O14 0.02239 -0.01402 -0.01240
O15 -0.17476 -0.00795 0.04045
O16 0.22686 0.03263 -0.15021
O17 -0.09000 0.04776 -0.10084
O18 -0.09049 -0.05175 0.05144
Sn1 0.22224 -0.00179 -0.03264
Sn2 -0.23627 -0.01498 0.03129
Sn3 -0.23931 -0.01334 0.01600
Sn4 -0.20194 -0.00144 0.05587
Pb1 -0.02625 0.00503 -0.00428
Pb2 0.17669 -0.00577 -0.00589
Pb3 -0.01692 -0.00708 0.00465
Pb4 0.17568 0.00756 -0.00633
Pb5 -0.01885 -0.00232 -0.00244
```

For the strain xx, ε∞ xx has the slope (4.438138 − 4.459576)/0.02 = -1.0719. The slope of the inverse is −ε∞⁻¹ (slope) ε∞⁻¹. Here and for the indices, ε∞ is the unstrained one of the permittivity's run, from a mesh of 4×3×2, whose xx, yy, zz, yz, xz and xy are 4.4741, 3.8350, 4.4942, 0.1348, -0.0224, 0.0109. With the light's pairs xx, yy, zz, yz, xz and xy as rows and the strains as columns, and averaged over the symmetry, p with the atoms held is:

```
 0.054   0.149   0.117  -0.067   0.000  -0.021
 0.082  -0.006   0.108   0.016   0.013   0.008
 0.111   0.188   0.031   0.038  -0.017   0.018
-0.032   0.029   0.029  -0.013   0.037   0.018
 0.011   0.009  -0.024   0.020  -0.005  -0.056
-0.036  -0.002   0.038   0.004  -0.034  -0.040
```

The strain's forces shift the atoms by the inverse of the force constants times those forces, and the Raman tensors turn the shifts into a further change of ε∞, 4π/V times their product. That adds:

```
 0.194   0.176   0.187  -0.071  -0.011   0.013
 0.111   0.163   0.149   0.046   0.004  -0.001
 0.142   0.211   0.113   0.043   0.037  -0.021
-0.062   0.037   0.038   0.089   0.000  -0.001
 0.004  -0.023  -0.043  -0.021   0.060  -0.105
 0.015   0.008   0.003  -0.001  -0.084   0.058
```

So the whole tensor is:

```
 0.248   0.324   0.304  -0.138  -0.011  -0.008
 0.194   0.157   0.257   0.061   0.017   0.007
 0.253   0.399   0.144   0.081   0.020  -0.003
-0.094   0.066   0.067   0.076   0.037   0.017
 0.015  -0.014  -0.067   0.000   0.054  -0.161
-0.021   0.006   0.041   0.003  -0.117   0.018
```

The strain yy was repeated from a mesh of 6×4×2, which returned these values of ε∞ for its two senses:

```
4.440481 3.834699 4.450988 0.126922 -0.025403 0.009629
4.500717 3.833799 4.527566 0.139261 -0.022429 0.009246
```

Its largest entry is p₃₂ = 0.399. The tests of the frequencies move the ions' part by up to 0.0372, and the Raman tensors' error by up to 0.0109. That repeat moves its column by up to 0.0019. In quadrature, and rounded up, that is ±0.039. The cutoff and the size of the strains weren't tested.

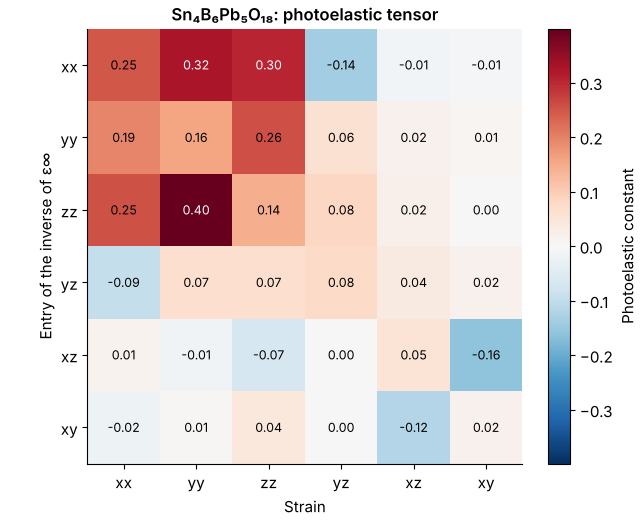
The photoelastic constants of ordering F2-6 (P1), with the atoms free: the change of each entry of the inverse of ε∞ for each strain.

The same stresses and forces give the elastic constants in GPa, with the atoms free:

```
91.1  10.6  23.6  -8.9   1.5  -0.9
10.6  21.8  17.1   3.2   0.5  -0.8
23.6  17.1  83.3  14.1   2.6  -5.3
-8.9   3.2  14.1  14.0   1.1  -2.5
 1.5   0.5   2.6   1.1  40.7  -5.4
-0.9  -0.8  -5.3  -2.5  -5.4  10.7
```

Their inverse gives the strains for a pressure of 1 GPa as -0.3908, -4.2443, -0.4211, 1.0793, 0.0184, -0.3188%. Through p, ε∞ then changes by 0.35012, 0.11789 and 0.35899 along x, y and z, and over 2n that is 0.08276, 0.03010 and 0.08467 in the index for each GPa.

Sound bends light in proportion to n⁶p²/ρv³. The density ρ is 5908 kg/m³, and the speed v of a compression along each axis, taken as √(C/ρ) with that axis's own constant, is 3927, 1919 and 3754 m/s. With the light's polarisation as rows and the sound's direction as columns, the figures in 10⁻¹⁵ s³/kg are:

```
 15.38  225.61   26.43
  5.92   33.29   11.90
 16.31  345.88    6.02
```

That leaves out the coupling to shear waves along an axis of low symmetry.

The error bars are numerical, and rounded up. They leave out the functional's own error, which is usually the larger, and all effects of temperature.

These are this log's own runs. The modes and the unstrained crystal's tensors are from those of the earlier logs, whose wall times name their builds.

```
Our DFT code, r²SCAN+rVV10, the stress and forces of a strained cell: 33 atoms (P1 at rest), 6×4×2 k-points, 500 eV, 13 s (median of 12 runs) on one NVIDIA H100 GPU
Our DFT code, r²SCAN, ε∞ of a strained cell: 33 atoms (P1 at rest), 4×3×2 k-points, 500 eV, 56 s (median of 12 runs) on one NVIDIA H100 GPU; the unmoved cell's ε∞ took 5 s, but in a newer build
Our DFT code, r²SCAN, ε∞ of a strained cell, from a finer mesh: 33 atoms (P1 at rest), 6×4×2 k-points, 500 eV, 95 s (median of 2 runs) on one NVIDIA H100 GPU
```
